# The vibrations of BaTi12Zn4

BaTi12Zn4 is treated as an alloy, with no charges. These are the harmonic vibrations of its low states, in a learned interatomic potential.

## S1, at 0.0 meV/atom

Harmonic phonons, in a supercell of 170 atoms: the mean frequency is 5.14 THz and the highest 8.44 THz.
At the few wave vectors tested for instability, no mode lies below 0.3i THz.
The zero-point energy is 31.9 meV/atom. The vibrational free energy is -19.3 meV/atom at 300 K and -320.2 at 900 K, with entropies of 3.94 and 7.15 k per atom.

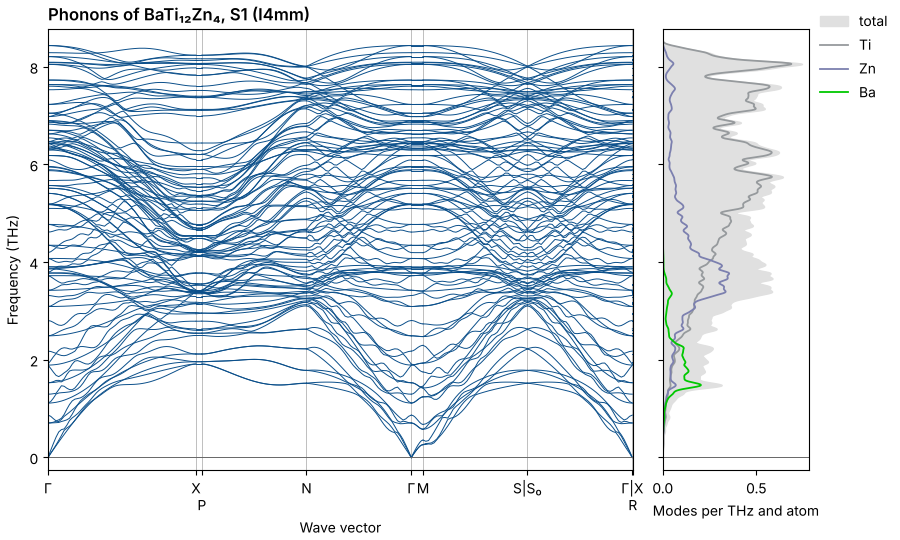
The phonon dispersion of S1, the lowest state, and its density of states by element, from finite displacements in a supercell of 1088 atoms in the learned potential, with no splitting of longitudinal and transverse optical modes at Γ. No branch is imaginary. The top tenth of the frequency range, which ends near 8.4 THz, is 93% Ti by kinetic energy, and the lowest 15% of the modes are 36% Ti, 34% Ba and 30% Zn.

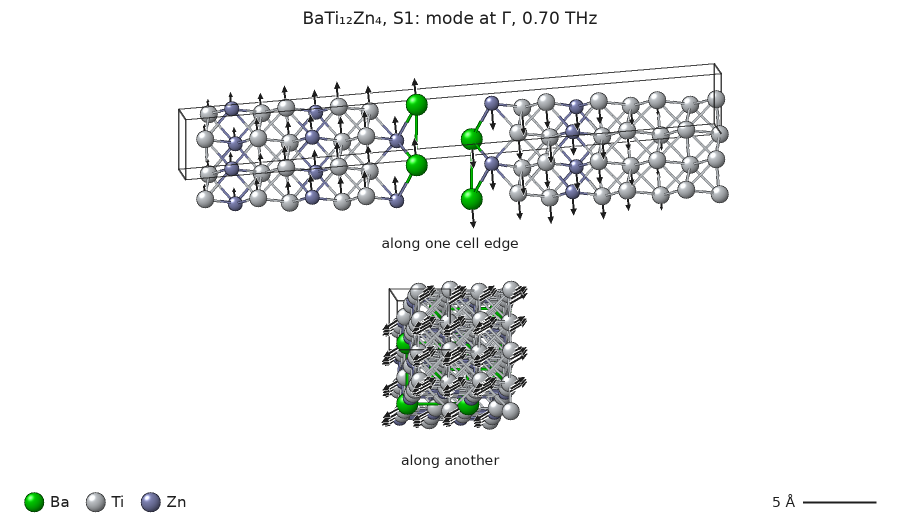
The lowest optical mode at Γ, in S1: 0.70 THz (23 cm⁻¹). By kinetic energy it is 48% Ti, 31% Zn and 21% Ba. The arrows give the atoms' displacements, much enlarged and seen along two edges of the cell. Those under 15% of the largest are left out.

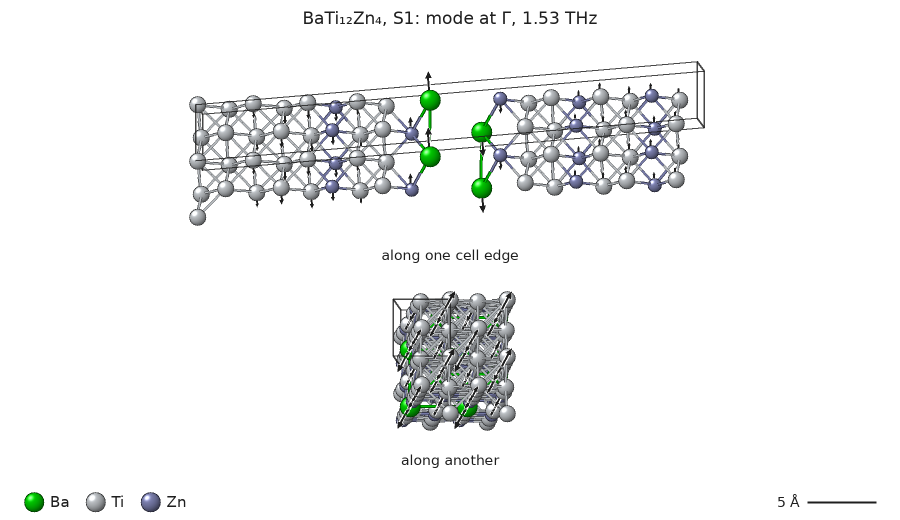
The mode at Γ in which Ba carries most of the motion, in S1: 1.53 THz (51 cm⁻¹). By kinetic energy it is 54% Ba, 26% Ti and 21% Zn. The arrows give the atoms' displacements, much enlarged and seen along two edges of the cell. Those under 15% of the largest are left out.

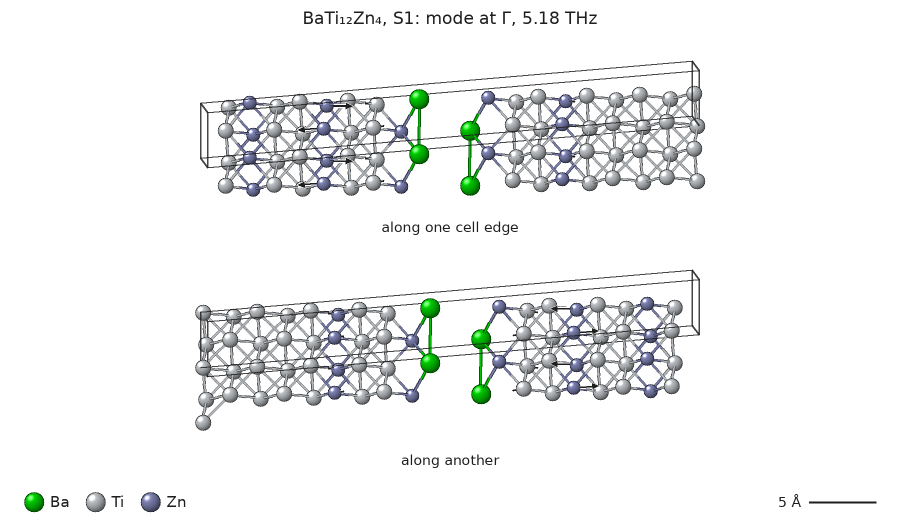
The mode at Γ in which Zn carries most of the motion, in S1: 5.18 THz (173 cm⁻¹). By kinetic energy it is 95% Zn. The arrows give the atoms' displacements, much enlarged and seen along two edges of the cell. Those under 15% of the largest are left out.

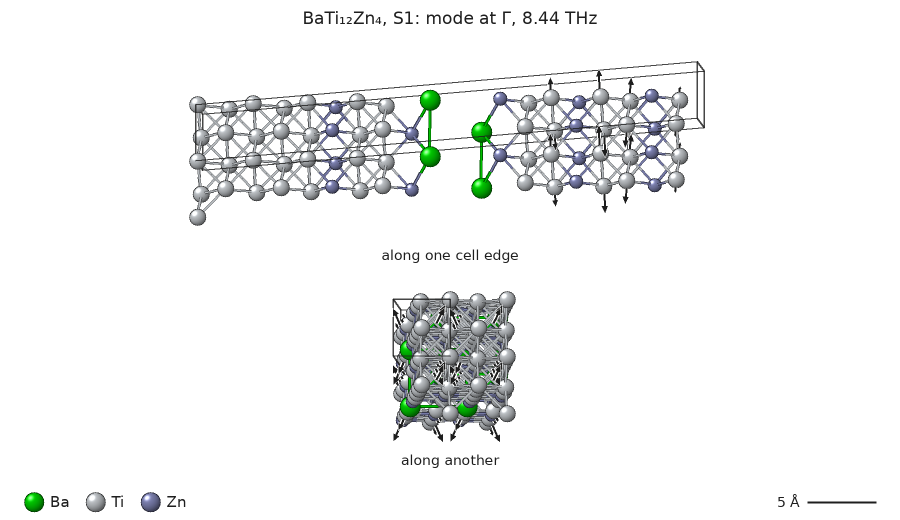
The highest mode at Γ, in S1: 8.44 THz (281 cm⁻¹). By kinetic energy it is 96% Ti. The arrows give the atoms' displacements, much enlarged and seen along two edges of the cell. Those under 15% of the largest are left out.

## S5, at +3.6 meV/atom

Harmonic phonons, in a supercell of 170 atoms: the mean frequency is 5.14 THz and the highest 8.46 THz.
At the few wave vectors tested for instability, no mode lies below 0.3i THz.
The zero-point energy is 31.9 meV/atom. The vibrational free energy is -19.5 meV/atom at 300 K and -320.6 at 900 K, with entropies of 3.94 and 7.15 k per atom.

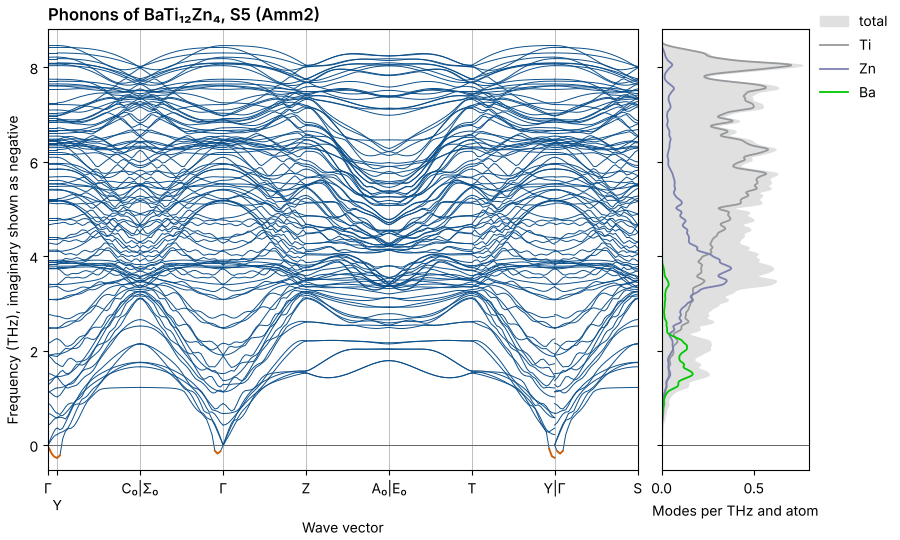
The phonon dispersion of S5, at +3.6 meV/atom, and its density of states by element, from finite displacements in a supercell of 1088 atoms in the learned potential, with no splitting of longitudinal and transverse optical modes at Γ. The softest mode is 0.27i THz, too little to call it unstable. The top tenth of the frequency range, which ends near 8.5 THz, is 93% Ti by kinetic energy, and the lowest 15% of the modes are 36% Ti, 35% Ba and 29% Zn.

## S14, at +6.4 meV/atom

Harmonic phonons, in a supercell of 170 atoms: the mean frequency is 5.14 THz and the highest 8.44 THz.
At the few wave vectors tested for instability, no mode lies below 0.3i THz.
The zero-point energy is 31.9 meV/atom. The vibrational free energy is -19.5 meV/atom at 300 K and -320.8 at 900 K, with entropies of 3.94 and 7.16 k per atom.

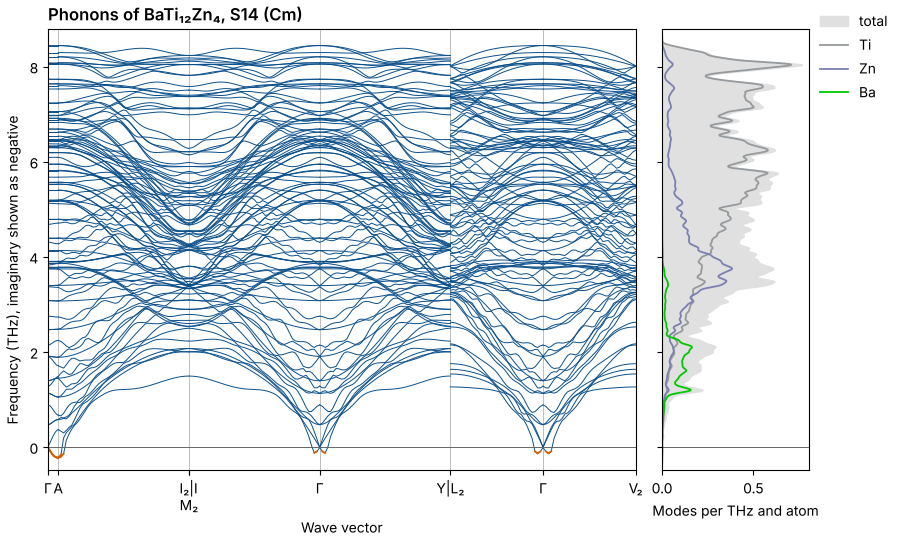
The phonon dispersion of S14, at +6.4 meV/atom, and its density of states by element, from finite displacements in a supercell of 1088 atoms in the learned potential, with no splitting of longitudinal and transverse optical modes at Γ. The softest mode is 0.23i THz, too little to call it unstable. The top tenth of the frequency range, which ends near 8.4 THz, is 93% Ti by kinetic energy, and the lowest 15% of the modes are 36% Ti, 36% Ba and 28% Zn.
